# The electronic structure of BaZn3Au5, state by state (part 1 of 2)

BaZn3Au5 is treated as an alloy, with no charges. A search with a learned interatomic potential found its low states, of which a few were chosen to stand for the rest. The states were relaxed in DFT (VASP 6.6.1, r²SCAN+rVV10, PAW, a cutoff of 600 eV, no spin-orbit coupling and no U), keeping their symmetry. They were picked by the potential's energies, as the lowest states of the close polymorphs and of some unlike ones, with samples of the orderings, so some low states are left out. The relaxations used a coarser k-mesh than the final energies and bands. A structure is given by its space group, its conventional cell in Å and degrees, and one atom of each site, with its Wyckoff position and fractional coordinates. Wave vectors and meshes refer to the primitive cell that was calculated, which isn't always the one printed. An atom's neighbours are those within 1.2 times the distance of its nearest, with each distance scaled by the two atoms' covalent radii, and any within the sum of those radii.

F1-1, one ordering of polymorph F1, has 18 atoms in the cell that was calculated.
Its relaxation, from the learned potential's structure, with the volume in Å³/atom, the pressure in GPa, the largest force in eV/Å and the energy in meV/atom above the last step's:
19.413 +1.15 0.183 +2.56
19.553 +0.09 0.024 +0.08
19.580 -0.04 0.008 0.00
Relaxed:
C2/c; a 11.388, b 11.408, c 5.431, α 90.0, β 92.5, γ 90.0
Ba 4c 0.250 0.250 0.000
Zn 8f 0.114 0.997 0.750
Zn 4e 0.500 0.124 0.750
Au 4e 0.500 0.106 0.250
Au 8f 0.304 0.952 0.021
Au 8f 0.469 0.323 0.498
Ba has 20 neighbours at 3.31–3.86 Å; Zn has 9 or 11 neighbours at 2.59–3.52 Å (uncounted ones from 3.36); Au has 10 or 11 neighbours at 2.60–3.86 Å (uncounted ones from 3.00).

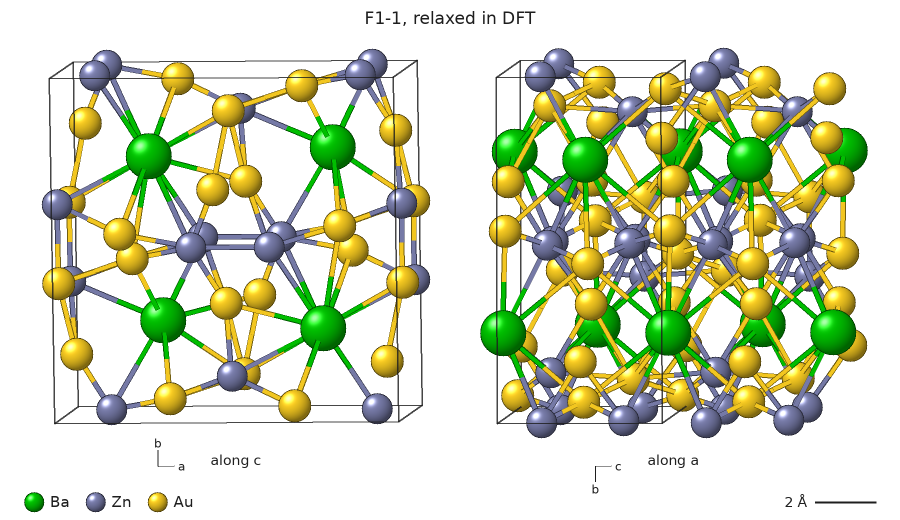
F1-1, relaxed in DFT, seen along c (left) and along a (right), with its conventional cell outlined.

Volume 19.58 Å³/atom. Energy +6.8 meV/atom above DFT's lowest, where the learned potential had +0.1 above its own lowest of these.
On the final k-mesh, 6×4×4, the largest force is 0.052 eV/Å.
It is a metal, with 0.291 states per eV and atom at the Fermi level, whose weight in the atoms' spheres is 30% Au d, 28% Au p, 18% Zn p, 8% Au s and 6% Zn s.
The relaxation and the bands in r²SCAN+rVV10 took 1854 s on 60 CPU cores (Intel(R) Xeon(R) Processor).
The bands nearest the Fermi level, in eV from it:
Γ: -2.67 -2.34 -2.22 -1.83 -1.54 -1.20 -0.69 -0.52 0.05 0.19 0.67 1.55 1.59 1.64 2.55 3.00
A: -3.36 -2.95 -2.95 -2.08 -2.08 -0.39 -0.39 -0.17 -0.17 0.03 0.03 1.60 1.60 2.75 2.75 3.63
I_2: -3.19 -3.12 -3.12 -0.72 -0.72 -0.54 -0.54 0.19 0.19 0.48 0.48 1.40 1.40 1.69 1.69 2.11
I: -3.19 -3.12 -3.12 -0.72 -0.72 -0.54 -0.54 0.19 0.19 0.48 0.48 1.40 1.40 1.69 1.69 2.11
M_2: -3.19 -3.13 -3.13 -0.69 -0.69 -0.51 -0.51 0.16 0.16 0.46 0.46 1.41 1.41 1.69 1.69 2.10
Y: -1.91 -1.76 -1.70 -1.45 -1.43 -1.10 -0.94 -0.68 -0.19 0.05 0.15 1.04 1.51 1.54 1.74 3.05
L_2: -3.04 -2.91 -2.70 -2.17 -2.00 -1.69 -1.38 0.59 0.65 1.17 1.29 1.42 1.68 2.50 2.59 2.89
V_2: -3.14 -1.70 -1.52 -1.41 -1.03 -0.46 -0.46 -0.07 -0.05 0.31 0.36 1.14 1.22 1.87 1.88 2.22
0.5 of the way from Γ to A: -2.88 -2.72 -2.52 -2.45 -1.68 -1.02 -0.97 -0.55 -0.50 0.94 1.11 1.53 1.62 2.05 3.05 3.33
0.5 of the way from A to I_2: -3.23 -2.82 -2.82 -2.13 -2.13 -0.62 -0.62 0.11 0.11 0.44 0.44 2.00 2.00 2.50 2.50 2.76
0.5 of the way from I to M_2: -3.19 -3.13 -3.13 -0.70 -0.70 -0.52 -0.52 0.17 0.17 0.46 0.46 1.41 1.41 1.69 1.69 2.11
0.5 of the way from M_2 to Γ: -2.92 -2.88 -2.25 -1.73 -1.43 -1.32 -0.77 -0.38 0.51 0.85 0.98 1.54 1.88 1.89 2.03 2.71
0.5 of the way from Γ to Y: -2.40 -1.96 -1.85 -1.76 -1.05 -0.87 -0.41 -0.32 0.07 0.20 0.34 0.92 1.60 1.96 2.22 2.30
0.5 of the way from L_2 to Γ: -2.92 -2.85 -2.28 -2.14 -1.37 -1.12 -0.90 -0.61 0.19 0.56 1.07 1.59 1.87 2.01 2.84 3.08
0.5 of the way from Γ to V_2: -2.91 -2.13 -1.79 -1.63 -1.34 -0.86 -0.50 -0.34 0.11 0.18 0.47 1.17 1.63 2.09 2.24 2.51
The density of states per eV and atom, smeared by 0.1 eV, against the energy in eV from the Fermi level. An orbital's share counts only what lies in the atoms' spheres. Energies with no states are left out. Columns: total, Zn s, Zn d, Ba d, Au p, Au d.
-8.0: 2.77 0.02 2.23 0.00 0.01 0.21
-7.8: 3.73 0.02 3.16 0.00 0.02 0.24
-7.6: 5.09 0.02 4.56 0.00 0.02 0.20
-7.4: 1.97 0.02 1.74 0.00 0.01 0.06
-7.2: 0.41 0.03 0.23 0.00 0.01 0.04
-7.0: 0.68 0.07 0.21 0.00 0.01 0.15
-6.8: 0.59 0.05 0.13 0.00 0.01 0.19
-6.6: 0.45 0.03 0.08 0.00 0.01 0.17
-6.4: 0.61 0.03 0.09 0.00 0.01 0.28
-6.2: 1.08 0.03 0.11 0.00 0.01 0.64
-6.0: 1.37 0.03 0.12 0.00 0.02 0.88
-5.8: 1.42 0.02 0.12 0.00 0.02 0.96
-5.6: 1.53 0.02 0.11 0.00 0.02 1.08
-5.4: 1.89 0.01 0.11 0.00 0.02 1.37
-5.2: 1.94 0.01 0.10 0.00 0.02 1.44
-5.0: 1.80 0.01 0.08 0.00 0.02 1.35
-4.8: 2.06 0.01 0.08 0.00 0.03 1.57
-4.6: 2.14 0.01 0.08 0.00 0.03 1.67
-4.4: 1.93 0.01 0.07 0.00 0.03 1.53
-4.2: 1.92 0.01 0.07 0.00 0.02 1.56
-4.0: 1.80 0.01 0.06 0.00 0.02 1.49
-3.8: 1.67 0.01 0.05 0.00 0.02 1.40
-3.6: 1.58 0.01 0.04 0.00 0.02 1.32
-3.4: 1.21 0.01 0.02 0.00 0.02 1.01
-3.2: 1.24 0.01 0.02 0.00 0.02 1.02
-3.0: 0.62 0.01 0.01 0.00 0.02 0.46
-2.8: 0.32 0.01 0.01 0.00 0.02 0.17
-2.6: 0.40 0.02 0.01 0.00 0.02 0.20
-2.4: 0.32 0.02 0.01 0.00 0.02 0.15
-2.2: 0.30 0.01 0.01 0.00 0.02 0.12
-2.0: 0.23 0.01 0.01 0.00 0.02 0.08
-1.8: 0.23 0.02 0.01 0.00 0.02 0.07
-1.6: 0.25 0.02 0.01 0.00 0.03 0.07
-1.4: 0.31 0.01 0.01 0.00 0.03 0.08
-1.2: 0.19 0.01 0.00 0.00 0.02 0.05
-1.0: 0.23 0.01 0.01 0.00 0.03 0.06
-0.8: 0.29 0.02 0.01 0.00 0.04 0.07
-0.6: 0.27 0.01 0.01 0.00 0.04 0.06
-0.4: 0.39 0.02 0.01 0.01 0.06 0.07
-0.2: 0.23 0.01 0.01 0.00 0.03 0.04
0.0: 0.30 0.01 0.01 0.01 0.05 0.05
0.2: 0.33 0.01 0.01 0.01 0.05 0.06
0.4: 0.39 0.01 0.01 0.01 0.06 0.06
0.6: 0.35 0.01 0.01 0.01 0.05 0.05
0.8: 0.21 0.00 0.00 0.01 0.03 0.03
1.0: 0.24 0.01 0.00 0.01 0.03 0.04
1.2: 0.22 0.01 0.00 0.01 0.03 0.04
1.4: 0.21 0.01 0.00 0.01 0.03 0.03
1.6: 0.37 0.01 0.01 0.02 0.04 0.05
1.8: 0.46 0.01 0.01 0.02 0.05 0.06
2.0: 0.38 0.01 0.01 0.02 0.04 0.05
2.2: 0.31 0.01 0.01 0.02 0.03 0.04
2.4: 0.35 0.02 0.01 0.02 0.03 0.05
2.6: 0.35 0.02 0.01 0.02 0.03 0.05
2.8: 0.32 0.02 0.01 0.02 0.03 0.05
3.0: 0.33 0.03 0.01 0.02 0.02 0.05
3.2: 0.38 0.03 0.01 0.03 0.03 0.05
3.4: 0.41 0.03 0.01 0.04 0.03 0.05
3.6: 0.52 0.04 0.01 0.05 0.04 0.06
3.8: 0.56 0.03 0.01 0.07 0.04 0.06
4.0: 0.58 0.03 0.01 0.07 0.04 0.06
4.2: 0.53 0.03 0.01 0.06 0.04 0.06
4.4: 0.43 0.03 0.01 0.05 0.04 0.04
4.6: 0.38 0.02 0.01 0.04 0.03 0.03
4.8: 0.42 0.03 0.01 0.04 0.03 0.04
5.0: 0.42 0.03 0.01 0.05 0.03 0.04
5.2: 0.49 0.03 0.01 0.05 0.04 0.04

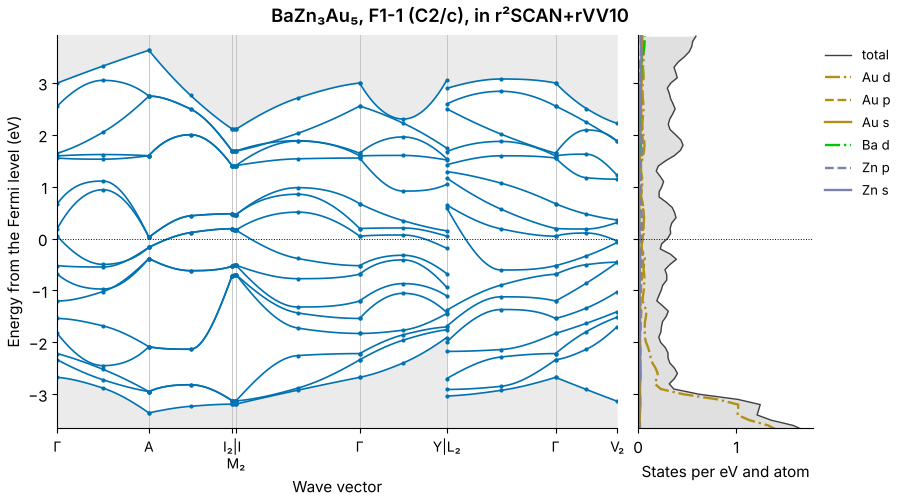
Bands and density of states of F1-1, in its cell of 18 atoms. It is a metal. Dots are calculated levels and lines join them in order of energy; only 16 bands round the Fermi level were kept, and any others lie in the grey areas.

F1-16, an ordering of polymorph F1, has 36 atoms in the cell that was calculated.
Its relaxation, from the learned potential's structure, with the volume in Å³/atom, the pressure in GPa, the largest force in eV/Å and the energy in meV/atom above the last step's:
19.407 +1.29 0.218 +2.31
19.621 -0.03 0.032 0.00
Relaxed:
P1; a 9.670, b 9.675, c 9.770, α 112.0, β 108.0, γ 107.9
Ba 0.496 0.749 0.751
Ba 0.008 0.496 0.006
Ba 0.499 0.237 0.258
Ba 0.014 0.014 0.503
Zn 0.097 0.740 0.618
Zn 0.607 0.123 0.735
Zn 0.114 0.006 0.872
Zn 0.886 0.506 0.626
Zn 0.881 0.763 0.864
Zn 0.393 0.381 0.758
Zn 0.613 0.379 0.988
Zn 0.618 0.628 0.237
Zn 0.110 0.486 0.368
Zn 0.871 0.015 0.119
Zn 0.612 0.873 0.481
Zn 0.384 0.634 0.009
Au 0.379 0.122 0.511
Au 0.317 0.337 0.980
Au 0.746 0.196 0.043
Au 0.358 0.057 0.802
Au 0.118 0.951 0.175
Au 0.242 0.314 0.447
Au 0.856 0.544 0.302
Au 0.664 0.443 0.727
Au 0.750 0.190 0.566
Au 0.110 0.236 0.116
Au 0.883 0.265 0.372
Au 0.366 0.857 0.247
Au 0.268 0.801 0.470
Au 0.774 0.703 0.554
Au 0.378 0.564 0.317
Au 0.155 0.466 0.698
Au 0.194 0.783 0.916
Au 0.837 0.026 0.795
Au 0.656 0.923 0.224
Au 0.743 0.693 0.045
Ba has 20 neighbours at 3.26–3.88 Å; Zn has 9 to 11 neighbours at 2.56–3.70 Å (uncounted ones from 3.09); Au has 9 to 11 neighbours at 2.56–3.88 Å (uncounted ones from 2.98).

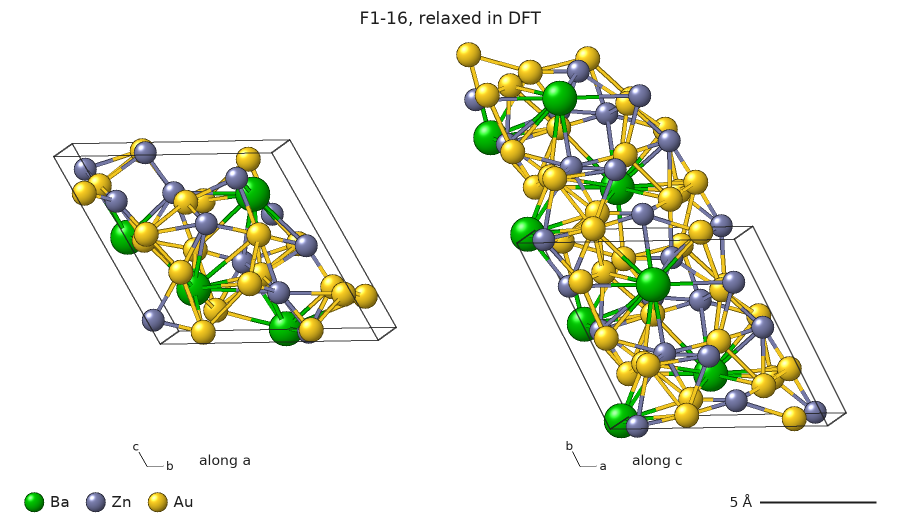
F1-16, relaxed in DFT, seen along a (left) and along c (right), with its conventional cell outlined.

Volume 19.62 Å³/atom. Energy +12.2 meV/atom above DFT's lowest, where the learned potential had +4.5 above its own lowest of these.
On the final k-mesh, 4×4×4, the largest force is 0.045 eV/Å.
It is a metal, with 0.329 states per eV and atom at the Fermi level, whose weight in the atoms' spheres is 30% Au d, 27% Au p, 17% Zn p, 9% Au s and 7% Zn s.
The relaxation and the bands in r²SCAN+rVV10 took 4364 s on 60 CPU cores (Intel(R) Xeon(R) Processor).
The density of states per eV and atom, smeared by 0.1 eV, against the energy in eV from the Fermi level. An orbital's share counts only what lies in the atoms' spheres. Energies with no states are left out. Columns: total, Zn d, Ba d, Au p, Au d.
-8.0: 3.09 2.48 0.00 0.01 0.22
-7.8: 4.07 3.46 0.00 0.02 0.25
-7.6: 4.49 3.97 0.00 0.02 0.20
-7.4: 2.69 2.40 0.00 0.01 0.09
-7.2: 0.55 0.36 0.00 0.01 0.04
-7.0: 0.51 0.17 0.00 0.01 0.11
-6.8: 0.55 0.13 0.00 0.01 0.16
-6.6: 0.55 0.10 0.00 0.01 0.21
-6.4: 0.72 0.10 0.00 0.01 0.35
-6.2: 0.96 0.11 0.00 0.01 0.55
-6.0: 1.21 0.11 0.00 0.02 0.76
-5.8: 1.62 0.13 0.00 0.02 1.11
-5.6: 1.66 0.12 0.00 0.02 1.17
-5.4: 1.64 0.10 0.00 0.02 1.18
-5.2: 1.74 0.09 0.00 0.02 1.27
-5.0: 1.97 0.09 0.00 0.03 1.48
-4.8: 2.12 0.09 0.00 0.03 1.61
-4.6: 2.17 0.08 0.00 0.03 1.68
-4.4: 1.96 0.07 0.00 0.02 1.56
-4.2: 1.81 0.06 0.00 0.02 1.47
-4.0: 1.69 0.05 0.00 0.02 1.39
-3.8: 1.65 0.05 0.00 0.02 1.37
-3.6: 1.55 0.04 0.00 0.02 1.31
-3.4: 1.42 0.03 0.00 0.02 1.20
-3.2: 1.18 0.02 0.00 0.02 0.97
-3.0: 0.72 0.01 0.00 0.02 0.54
-2.8: 0.43 0.01 0.00 0.02 0.26
-2.6: 0.34 0.01 0.00 0.02 0.18
-2.4: 0.30 0.01 0.00 0.02 0.14
-2.2: 0.40 0.01 0.00 0.03 0.16
-2.0: 0.26 0.01 0.00 0.02 0.10
-1.8: 0.21 0.01 0.00 0.02 0.06
-1.6: 0.21 0.01 0.00 0.02 0.06
-1.4: 0.24 0.01 0.00 0.03 0.06
-1.2: 0.30 0.01 0.00 0.03 0.07
-1.0: 0.24 0.01 0.00 0.03 0.06
-0.8: 0.25 0.01 0.00 0.03 0.05
-0.6: 0.28 0.01 0.00 0.04 0.05
-0.4: 0.31 0.01 0.00 0.04 0.06
-0.2: 0.28 0.01 0.00 0.04 0.05
0.0: 0.33 0.01 0.01 0.05 0.05
0.2: 0.36 0.01 0.01 0.05 0.06
0.4: 0.36 0.01 0.01 0.06 0.05
0.6: 0.35 0.01 0.01 0.06 0.05
0.8: 0.22 0.00 0.01 0.03 0.03
1.0: 0.25 0.01 0.01 0.04 0.03
1.2: 0.20 0.00 0.01 0.03 0.03
1.4: 0.23 0.01 0.01 0.03 0.03
1.6: 0.36 0.01 0.02 0.04 0.05
1.8: 0.39 0.01 0.02 0.04 0.06
2.0: 0.40 0.01 0.02 0.04 0.06
2.2: 0.37 0.01 0.02 0.04 0.05
2.4: 0.27 0.01 0.02 0.03 0.04
2.6: 0.28 0.01 0.02 0.02 0.04
2.8: 0.32 0.01 0.02 0.03 0.05
3.0: 0.38 0.01 0.03 0.03 0.05
3.2: 0.46 0.01 0.04 0.03 0.07
3.4: 0.44 0.01 0.04 0.03 0.06
3.6: 0.50 0.01 0.05 0.03 0.06
3.8: 0.59 0.01 0.07 0.04 0.07
4.0: 0.53 0.01 0.06 0.04 0.06
4.2: 0.52 0.01 0.06 0.04 0.06
4.4: 0.42 0.01 0.04 0.03 0.04
4.6: 0.44 0.01 0.05 0.04 0.04
4.8: 0.41 0.01 0.04 0.03 0.04
5.0: 0.41 0.01 0.04 0.03 0.04
5.2: 0.46 0.01 0.05 0.03 0.04
5.4: 0.53 0.01 0.06 0.04 0.04
5.6: 0.49 0.01 0.05 0.04 0.04
5.8: 0.49 0.01 0.05 0.04 0.04
6.0: 0.50 0.01 0.06 0.04 0.04

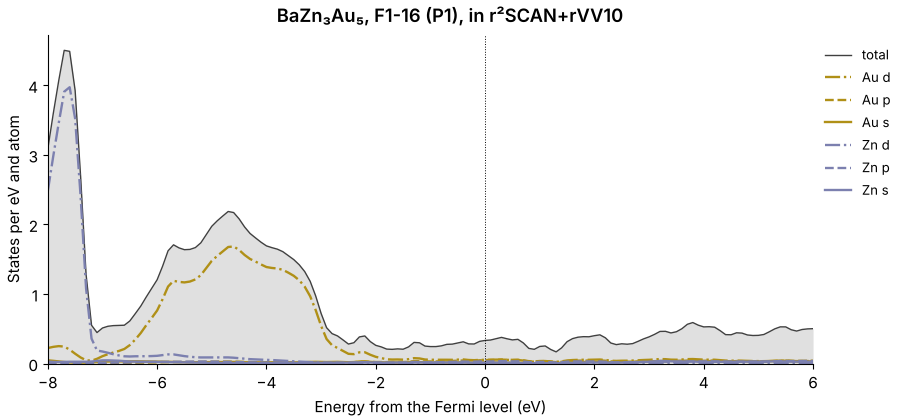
Density of states of F1-16, smeared by 0.1 eV. It is a metal. No bands along a path were calculated for this cell of 36 atoms.

F1-288, an ordering of polymorph F1, has 36 atoms in the cell that was calculated.
Its relaxation, from the learned potential's structure, with the volume in Å³/atom, the pressure in GPa, the largest force in eV/Å and the energy in meV/atom above the last step's:
19.844 +0.63 1.672 +35.89
19.450 +2.09 1.671 +35.26
19.467 +1.81 1.348 +21.91
19.541 +1.49 1.116 +15.29
19.588 +1.08 0.835 +8.20
19.634 +0.55 0.343 +2.19
19.730 +0.21 0.172 +0.62
19.778 +0.09 0.235 +1.03
19.790 -0.24 0.074 +0.31
19.749 -0.05 0.100 +0.17
19.739 +0.05 0.055 +0.06
19.736 +0.09 0.081 +0.13
19.755 -0.08 0.020 0.00
Relaxed:
P1; a 9.649, b 9.673, c 9.798, α 112.6, β 107.8, γ 107.0
Ba 0.489 0.742 0.744
Ba 0.005 0.494 0.009
Ba 0.507 0.256 0.247
Ba 0.995 0.001 0.505
Zn 0.120 0.373 0.488
Zn 0.120 0.128 0.241
Zn 0.869 0.112 0.004
Zn 0.390 0.024 0.623
Zn 0.629 0.252 0.627
Zn 0.106 0.871 0.993
Zn 0.105 0.620 0.744
Zn 0.881 0.878 0.764
Zn 0.899 0.626 0.509
Zn 0.610 0.740 0.119
Zn 0.398 0.764 0.377
Zn 0.781 0.071 0.220
Au 0.618 0.491 0.874
Au 0.891 0.370 0.260
Au 0.363 0.241 0.862
Au 0.256 0.940 0.303
Au 0.806 0.581 0.727
Au 0.352 0.276 0.549
Au 0.137 0.171 0.981
Au 0.198 0.911 0.775
Au 0.863 0.318 0.536
Au 0.641 0.203 0.932
Au 0.747 0.568 0.203
Au 0.611 0.992 0.364
Au 0.389 0.517 0.126
Au 0.259 0.456 0.797
Au 0.346 0.791 0.047
Au 0.159 0.708 0.455
Au 0.246 0.444 0.313
Au 0.848 0.841 0.046
Au 0.653 0.702 0.456
Au 0.709 0.029 0.682
Ba has 19 or 20 neighbours at 3.33–4.01 Å (uncounted ones from 3.89); Zn has 9 to 11 neighbours at 2.56–3.89 Å (uncounted ones from 3.07); Au has 9 to 11 neighbours at 2.56–4.01 Å (uncounted ones from 2.95).

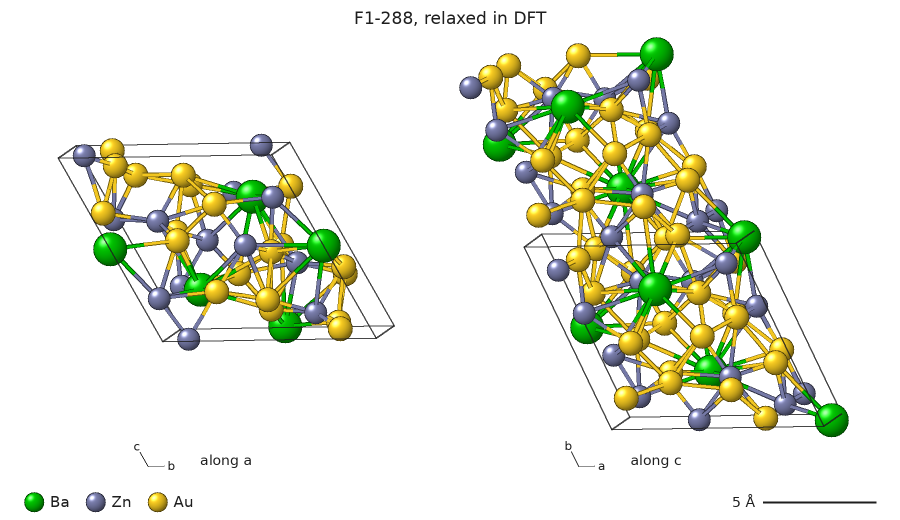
F1-288, relaxed in DFT, seen along a (left) and along c (right), with its conventional cell outlined.

Volume 19.75 Å³/atom. Energy +20.6 meV/atom above DFT's lowest, where the learned potential had +14.2 above its own lowest of these.
On the final k-mesh, 4×4×4, the largest force is 0.051 eV/Å.
It is a metal, with 0.334 states per eV and atom at the Fermi level, whose weight in the atoms' spheres is 30% Au d, 27% Au p, 17% Zn p, 8% Au s and 7% Zn s.
The relaxation and the bands in r²SCAN+rVV10 took 10107 s on 60 CPU cores (AMD EPYC).
The density of states per eV and atom, smeared by 0.1 eV, against the energy in eV from the Fermi level. An orbital's share counts only what lies in the atoms' spheres. Energies with no states are left out. Columns: total, Zn d, Au p, Au d, Ba d.
-8.0: 3.05 2.48 0.01 0.21 0.00
-7.8: 3.79 3.24 0.02 0.22 0.00
-7.6: 4.59 4.08 0.02 0.20 0.00
-7.4: 2.49 2.22 0.01 0.08 0.00
-7.2: 0.49 0.30 0.01 0.04 0.00
-7.0: 0.53 0.17 0.01 0.12 0.00
-6.8: 0.59 0.13 0.01 0.19 0.00
-6.6: 0.62 0.11 0.01 0.24 0.00
-6.4: 0.66 0.09 0.01 0.32 0.00
-6.2: 0.95 0.10 0.01 0.56 0.00
-6.0: 1.35 0.12 0.02 0.87 0.00
-5.8: 1.60 0.13 0.02 1.09 0.00
-5.6: 1.72 0.12 0.02 1.22 0.00
-5.4: 1.64 0.10 0.02 1.19 0.00
-5.2: 1.77 0.09 0.02 1.30 0.00
-5.0: 1.91 0.09 0.03 1.43 0.00
-4.8: 2.03 0.08 0.03 1.54 0.00
-4.6: 2.10 0.08 0.03 1.63 0.00
-4.4: 1.98 0.07 0.02 1.57 0.00
-4.2: 1.79 0.06 0.02 1.44 0.00
-4.0: 1.61 0.05 0.02 1.32 0.00
-3.8: 1.60 0.04 0.02 1.33 0.00
-3.6: 1.53 0.03 0.02 1.28 0.00
-3.4: 1.45 0.03 0.02 1.21 0.00
-3.2: 1.19 0.02 0.02 0.97 0.00
-3.0: 0.78 0.01 0.02 0.60 0.00
-2.8: 0.46 0.01 0.02 0.29 0.00
-2.6: 0.34 0.01 0.02 0.18 0.00
-2.4: 0.32 0.01 0.02 0.15 0.00
-2.2: 0.34 0.01 0.03 0.14 0.00
-2.0: 0.27 0.01 0.02 0.10 0.00
-1.8: 0.21 0.01 0.02 0.07 0.00
-1.6: 0.23 0.01 0.02 0.07 0.00
-1.4: 0.23 0.01 0.03 0.06 0.00
-1.2: 0.28 0.01 0.03 0.07 0.00
-1.0: 0.24 0.01 0.03 0.06 0.00
-0.8: 0.26 0.01 0.03 0.06 0.00
-0.6: 0.32 0.01 0.04 0.07 0.00
-0.4: 0.30 0.01 0.04 0.06 0.00
-0.2: 0.25 0.01 0.04 0.04 0.00
0.0: 0.35 0.01 0.05 0.06 0.01
0.2: 0.36 0.01 0.05 0.06 0.01
0.4: 0.34 0.01 0.05 0.05 0.01
0.6: 0.34 0.01 0.05 0.05 0.01
0.8: 0.26 0.01 0.04 0.04 0.01
1.0: 0.24 0.01 0.03 0.03 0.01
1.2: 0.22 0.00 0.03 0.03 0.01
1.4: 0.31 0.01 0.04 0.04 0.01
1.6: 0.35 0.01 0.04 0.05 0.02
1.8: 0.37 0.01 0.04 0.05 0.02
2.0: 0.40 0.01 0.04 0.06 0.02
2.2: 0.33 0.01 0.04 0.05 0.02
2.4: 0.30 0.01 0.03 0.04 0.02
2.6: 0.24 0.01 0.02 0.04 0.02
2.8: 0.31 0.01 0.03 0.04 0.02
3.0: 0.40 0.01 0.03 0.06 0.03
3.2: 0.44 0.01 0.03 0.06 0.04
3.4: 0.48 0.01 0.03 0.06 0.04
3.6: 0.53 0.01 0.04 0.06 0.06
3.8: 0.55 0.01 0.04 0.06 0.06
4.0: 0.53 0.01 0.04 0.05 0.06
4.2: 0.51 0.01 0.04 0.05 0.06
4.4: 0.44 0.01 0.04 0.04 0.05
4.6: 0.43 0.01 0.03 0.04 0.04
4.8: 0.42 0.01 0.03 0.04 0.04
5.0: 0.42 0.01 0.03 0.04 0.05
5.2: 0.49 0.01 0.04 0.04 0.06
5.4: 0.52 0.01 0.04 0.04 0.06
5.6: 0.50 0.01 0.04 0.04 0.05
5.8: 0.49 0.01 0.04 0.04 0.06

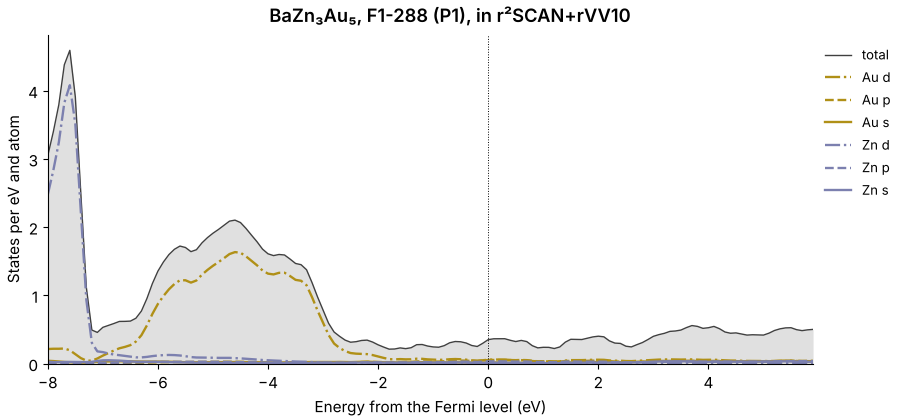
Density of states of F1-288, smeared by 0.1 eV. It is a metal. No bands along a path were calculated for this cell of 36 atoms.

F1-4, an ordering of polymorph F1, has 36 atoms in the cell that was calculated.
Its relaxation, from the learned potential's structure, with the volume in Å³/atom, the pressure in GPa, the largest force in eV/Å and the energy in meV/atom above the last step's:
19.439 +1.25 0.206 +2.18
19.661 +0.01 0.022 0.00
Relaxed:
P-1; a 9.617, b 9.727, c 9.740, α 112.2, β 107.9, γ 107.4
Ba 2i 0.014 0.253 0.760
Ba 1h 0.500 0.500 0.500
Ba 1d 0.500 0.000 0.000
Zn 2i 0.110 0.627 0.745
Zn 2i 0.396 0.510 0.129
Zn 2i 0.888 0.622 0.512
Zn 2i 0.877 0.876 0.760
Zn 2i 0.634 0.997 0.384
Zn 2i 0.386 0.767 0.378
Au 2i 0.110 0.873 0.988
Au 2i 0.610 0.744 0.128
Au 2i 0.360 0.023 0.324
Au 2i 0.159 0.455 0.216
Au 2i 0.268 0.693 0.063
Au 2i 0.754 0.799 0.937
Au 2i 0.868 0.074 0.292
Au 2i 0.213 0.684 0.534
Au 2i 0.725 0.785 0.447
Au 2i 0.654 0.456 0.202
Ba has 20 neighbours at 3.28–3.89 Å; Zn has 9 to 11 neighbours at 2.57–3.58 Å (uncounted ones from 3.12); Au has 9 to 11 neighbours at 2.57–3.89 Å (uncounted ones from 3.02).

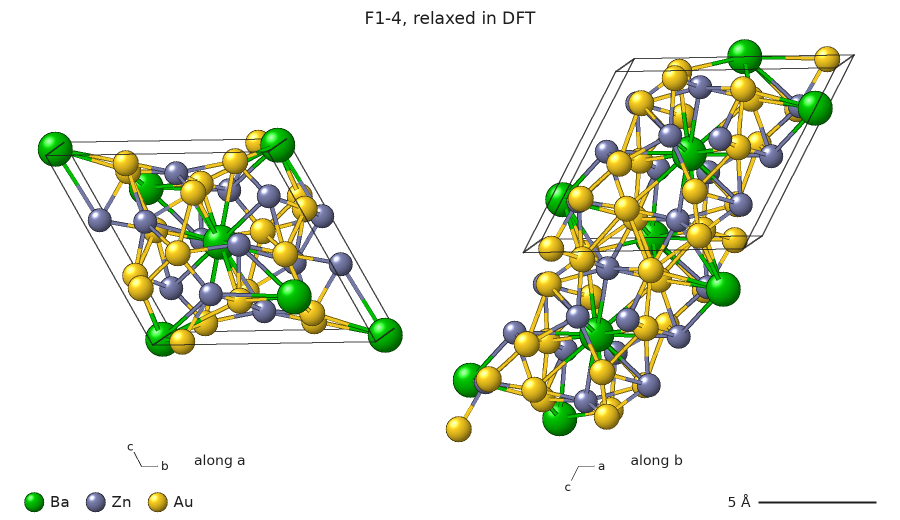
F1-4, relaxed in DFT, seen along a (left) and along b (right), with its conventional cell outlined.

Volume 19.66 Å³/atom. Energy +10.9 meV/atom above DFT's lowest, where the learned potential had +2.2 above its own lowest of these.
On the final k-mesh, 4×4×4, the largest force is 0.037 eV/Å.
It is a metal, with 0.332 states per eV and atom at the Fermi level, whose weight in the atoms' spheres is 30% Au d, 28% Au p, 17% Zn p, 8% Au s and 7% Zn s.
The relaxation and the bands in r²SCAN+rVV10 took 5034 s on 60 CPU cores (AMD EPYC).
The density of states per eV and atom, smeared by 0.1 eV, against the energy in eV from the Fermi level. An orbital's share counts only what lies in the atoms' spheres. Energies with no states are left out. Columns: total, Zn s, Zn d, Ba d, Au p, Au d.
-8.0: 3.14 0.03 2.52 0.00 0.01 0.24
-7.8: 4.18 0.02 3.56 0.00 0.02 0.26
-7.6: 4.56 0.02 4.06 0.00 0.02 0.19
-7.4: 2.35 0.02 2.09 0.00 0.01 0.07
-7.2: 0.48 0.03 0.27 0.00 0.01 0.05
-7.0: 0.54 0.05 0.18 0.00 0.01 0.12
-6.8: 0.55 0.05 0.13 0.00 0.01 0.16
-6.6: 0.58 0.04 0.11 0.00 0.01 0.22
-6.4: 0.73 0.03 0.11 0.00 0.01 0.36
-6.2: 1.02 0.03 0.10 0.00 0.01 0.60
-6.0: 1.34 0.02 0.12 0.00 0.02 0.86
-5.8: 1.64 0.02 0.14 0.00 0.02 1.13
-5.6: 1.65 0.02 0.12 0.00 0.02 1.17
-5.4: 1.63 0.01 0.10 0.00 0.02 1.17
-5.2: 1.68 0.01 0.08 0.00 0.02 1.24
-5.0: 1.96 0.01 0.09 0.00 0.03 1.47
-4.8: 2.16 0.01 0.09 0.00 0.03 1.64
-4.6: 2.22 0.01 0.09 0.00 0.03 1.72
-4.4: 1.94 0.01 0.07 0.00 0.02 1.54
-4.2: 1.81 0.01 0.06 0.00 0.02 1.47
-4.0: 1.66 0.01 0.05 0.00 0.02 1.36
-3.8: 1.55 0.01 0.04 0.00 0.02 1.30
-3.6: 1.54 0.01 0.04 0.00 0.02 1.30
-3.4: 1.43 0.01 0.03 0.00 0.02 1.20
-3.2: 1.15 0.01 0.02 0.00 0.02 0.94
-3.0: 0.68 0.01 0.01 0.00 0.02 0.50
-2.8: 0.44 0.01 0.01 0.00 0.02 0.26
-2.6: 0.29 0.01 0.01 0.00 0.02 0.15
-2.4: 0.31 0.02 0.01 0.00 0.02 0.14
-2.2: 0.37 0.02 0.01 0.00 0.03 0.15
-2.0: 0.27 0.01 0.01 0.00 0.02 0.09
-1.8: 0.20 0.01 0.01 0.00 0.02 0.06
-1.6: 0.21 0.01 0.01 0.00 0.02 0.06
-1.4: 0.27 0.02 0.01 0.00 0.03 0.07
-1.2: 0.29 0.02 0.01 0.00 0.03 0.07
-1.0: 0.23 0.01 0.01 0.00 0.03 0.05
-0.8: 0.29 0.02 0.01 0.00 0.04 0.06
-0.6: 0.27 0.02 0.01 0.00 0.04 0.05
-0.4: 0.30 0.02 0.01 0.00 0.04 0.06
-0.2: 0.27 0.01 0.01 0.00 0.04 0.05
0.0: 0.33 0.01 0.01 0.01 0.05 0.05
0.2: 0.41 0.01 0.01 0.01 0.06 0.07
0.4: 0.36 0.01 0.01 0.01 0.05 0.05
0.6: 0.32 0.01 0.01 0.01 0.05 0.05
0.8: 0.19 0.00 0.00 0.01 0.03 0.03
1.0: 0.26 0.01 0.01 0.01 0.04 0.04
1.2: 0.21 0.01 0.00 0.01 0.03 0.03
1.4: 0.27 0.01 0.01 0.01 0.03 0.04
1.6: 0.36 0.01 0.01 0.02 0.04 0.05
1.8: 0.39 0.01 0.01 0.02 0.04 0.05
2.0: 0.39 0.01 0.01 0.02 0.04 0.06
2.2: 0.35 0.01 0.01 0.02 0.04 0.05
2.4: 0.28 0.01 0.01 0.02 0.03 0.04
2.6: 0.27 0.02 0.01 0.02 0.02 0.04
2.8: 0.31 0.02 0.01 0.02 0.02 0.05
3.0: 0.40 0.03 0.01 0.03 0.03 0.06
3.2: 0.45 0.03 0.01 0.04 0.03 0.06
3.4: 0.48 0.03 0.01 0.04 0.03 0.06
3.6: 0.49 0.03 0.01 0.05 0.03 0.06
3.8: 0.59 0.03 0.01 0.07 0.04 0.06
4.0: 0.52 0.02 0.01 0.06 0.04 0.06
4.2: 0.52 0.03 0.01 0.06 0.04 0.05
4.4: 0.43 0.03 0.01 0.04 0.03 0.04
4.6: 0.46 0.03 0.01 0.05 0.04 0.04
4.8: 0.39 0.02 0.01 0.04 0.03 0.04
5.0: 0.42 0.03 0.01 0.04 0.03 0.04
5.2: 0.46 0.03 0.01 0.05 0.03 0.04
5.4: 0.56 0.03 0.01 0.07 0.04 0.04
5.6: 0.47 0.03 0.01 0.05 0.04 0.04
5.8: 0.50 0.03 0.01 0.05 0.04 0.04

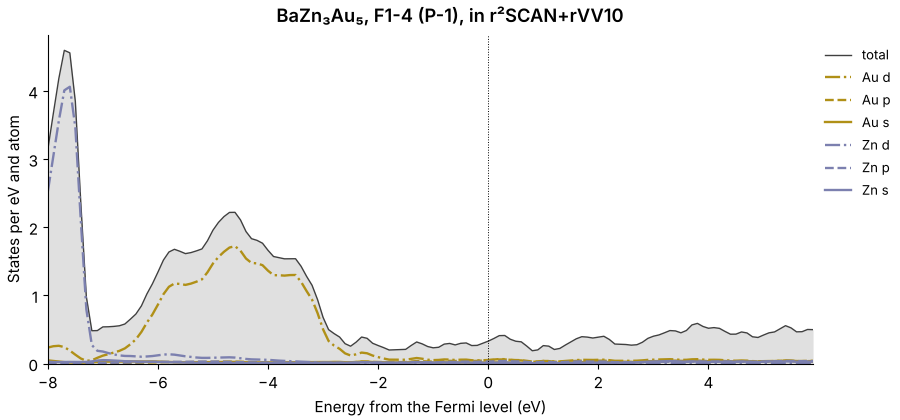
Density of states of F1-4, smeared by 0.1 eV. It is a metal. No bands along a path were calculated for this cell of 36 atoms.

F1-725, an ordering of polymorph F1, has 36 atoms in the cell that was calculated.
Its relaxation, from the learned potential's structure, with the volume in Å³/atom, the pressure in GPa, the largest force in eV/Å and the energy in meV/atom above the last step's:
19.844 +1.39 1.593 +52.38
19.450 +3.05 1.599 +53.88
19.854 +1.16 1.446 +41.37
19.839 +1.12 1.287 +30.90
19.837 +1.02 1.080 +22.18
19.785 +0.97 0.837 +14.54
19.749 +0.83 0.543 +7.21
19.761 +0.65 0.410 +3.94
19.795 +0.17 0.421 +3.10
19.854 -0.11 0.277 +2.42
19.875 -0.19 0.346 +1.67
19.857 0.00 0.262 +1.91
19.836 0.00 0.273 +1.87
19.815 +0.07 0.186 +1.01
19.831 +0.27 0.223 +0.95
19.864 -0.13 0.165 +0.85
19.856 -0.13 0.119 +0.43
19.833 -0.04 0.110 +0.37
19.812 +0.14 0.159 +0.51
19.832 -0.08 0.101 +0.30
19.821 +0.12 0.055 +0.06
19.821 +0.05 0.054 +0.06
19.830 +0.02 0.011 0.00
Relaxed:
P1; a 9.737, b 9.763, c 9.769, α 113.1, β 108.0, γ 107.3
Ba 0.508 0.242 0.220
Ba 0.011 0.022 0.496
Ba 0.489 0.769 0.750
Ba 0.991 0.507 0.994
Zn 0.877 0.118 0.021
Zn 0.609 0.221 0.632
Zn 0.115 0.694 0.442
Zn 0.390 0.316 0.545
Zn 0.304 0.481 0.833
Zn 0.887 0.869 0.772
Zn 0.883 0.618 0.519
Zn 0.134 0.873 0.003
Zn 0.631 0.734 0.129
Zn 0.389 0.517 0.135
Zn 0.610 0.964 0.385
Zn 0.199 0.425 0.281
Au 0.902 0.376 0.275
Au 0.370 0.261 0.882
Au 0.150 0.385 0.519
Au 0.138 0.132 0.235
Au 0.363 0.001 0.624
Au 0.605 0.486 0.869
Au 0.774 0.064 0.705
Au 0.169 0.917 0.766
Au 0.656 0.216 0.934
Au 0.850 0.817 0.013
Au 0.699 0.532 0.642
Au 0.355 0.728 0.367
Au 0.101 0.610 0.749
Au 0.789 0.591 0.220
Au 0.655 0.713 0.444
Au 0.831 0.287 0.537
Au 0.745 0.042 0.199
Au 0.125 0.207 0.967
Au 0.370 0.773 0.070
Au 0.327 0.992 0.328
Ba has 17 to 20 neighbours at 3.27–3.87 Å (uncounted ones from 3.86); Zn has 8 to 11 neighbours at 2.52–3.94 Å (uncounted ones from 2.94); Au has 8 to 12 neighbours at 2.52–3.87 Å (uncounted ones from 3.05).

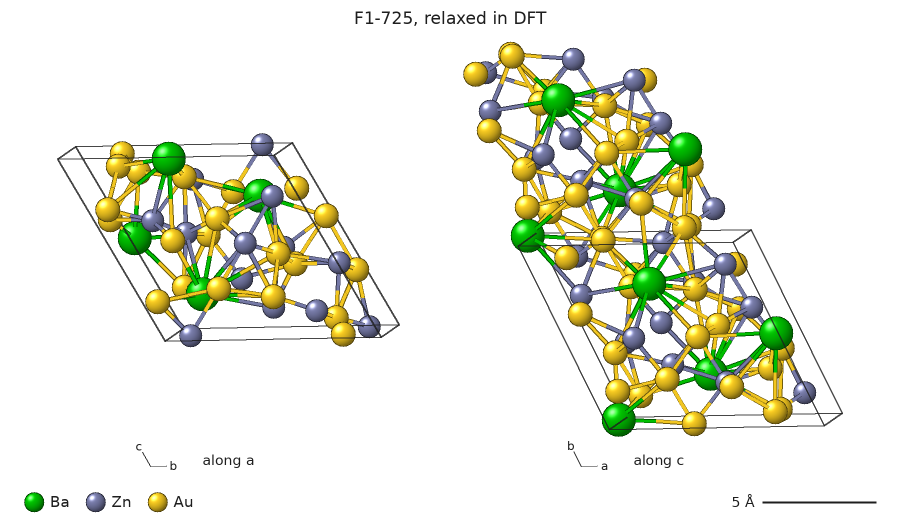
F1-725, relaxed in DFT, seen along a (left) and along c (right), with its conventional cell outlined.

Volume 19.83 Å³/atom. Energy +26.4 meV/atom above DFT's lowest, where the learned potential had +22.8 above its own lowest of these.
On the final k-mesh, 4×4×4, the largest force is 0.059 eV/Å.
It is a metal, with 0.320 states per eV and atom at the Fermi level, whose weight in the atoms' spheres is 31% Au d, 26% Au p, 16% Zn p, 9% Au s and 7% Zn s.
The relaxation and the bands in r²SCAN+rVV10 took 6786 s on 60 CPU cores (Intel(R) Xeon(R) Processor), not counting earlier runs of it.
The density of states per eV and atom, smeared by 0.1 eV, against the energy in eV from the Fermi level. An orbital's share counts only what lies in the atoms' spheres. Energies with no states are left out. Columns: total, Au p, Au d, Zn d, Ba d.
-8.0: 2.93 0.01 0.23 2.33 0.00
-7.8: 4.11 0.02 0.25 3.49 0.00
-7.6: 4.47 0.02 0.20 3.95 0.00
-7.4: 3.13 0.01 0.11 2.80 0.00
-7.2: 0.57 0.01 0.04 0.41 0.00
-7.0: 0.49 0.01 0.10 0.17 0.00
-6.8: 0.57 0.01 0.17 0.15 0.00
-6.6: 0.65 0.01 0.27 0.12 0.00
-6.4: 0.86 0.01 0.43 0.13 0.00
-6.2: 1.05 0.02 0.60 0.12 0.00
-6.0: 1.26 0.02 0.81 0.11 0.00
-5.8: 1.42 0.02 0.97 0.11 0.00
-5.6: 1.71 0.02 1.20 0.11 0.00
-5.4: 1.94 0.03 1.40 0.11 0.00
-5.2: 1.89 0.03 1.40 0.10 0.00
-5.0: 1.81 0.03 1.35 0.08 0.00
-4.8: 1.89 0.03 1.43 0.08 0.00
-4.6: 1.93 0.03 1.48 0.07 0.00
-4.4: 1.96 0.02 1.54 0.07 0.00
-4.2: 1.99 0.02 1.60 0.07 0.00
-4.0: 1.77 0.02 1.45 0.05 0.00
-3.8: 1.65 0.02 1.38 0.04 0.00
-3.6: 1.60 0.02 1.35 0.04 0.00
-3.4: 1.39 0.02 1.17 0.03 0.00
-3.2: 1.05 0.02 0.85 0.02 0.00
-3.0: 0.62 0.02 0.45 0.01 0.00
-2.8: 0.43 0.02 0.27 0.01 0.00
-2.6: 0.34 0.02 0.18 0.01 0.00
-2.4: 0.33 0.02 0.15 0.01 0.00
-2.2: 0.37 0.03 0.15 0.01 0.00
-2.0: 0.27 0.02 0.10 0.01 0.00
-1.8: 0.21 0.02 0.07 0.00 0.00
-1.6: 0.21 0.02 0.06 0.00 0.00
-1.4: 0.23 0.03 0.06 0.01 0.00
-1.2: 0.28 0.03 0.07 0.01 0.00
-1.0: 0.25 0.03 0.06 0.01 0.00
-0.8: 0.28 0.03 0.06 0.01 0.00
-0.6: 0.31 0.04 0.06 0.01 0.00
-0.4: 0.29 0.04 0.06 0.01 0.00
-0.2: 0.31 0.04 0.06 0.01 0.00
0.0: 0.31 0.05 0.05 0.01 0.01
0.2: 0.34 0.05 0.05 0.01 0.01
0.4: 0.36 0.05 0.05 0.01 0.01
0.6: 0.34 0.05 0.05 0.01 0.01
0.8: 0.28 0.04 0.04 0.01 0.01
1.0: 0.25 0.04 0.03 0.01 0.01
1.2: 0.24 0.04 0.03 0.01 0.01
1.4: 0.33 0.04 0.04 0.01 0.02
1.6: 0.37 0.05 0.05 0.01 0.02
1.8: 0.40 0.05 0.05 0.01 0.02
2.0: 0.39 0.05 0.05 0.01 0.02
2.2: 0.29 0.03 0.04 0.01 0.02
2.4: 0.28 0.03 0.04 0.01 0.02
2.6: 0.28 0.03 0.04 0.01 0.02
2.8: 0.36 0.03 0.05 0.01 0.03
3.0: 0.38 0.03 0.05 0.01 0.03
3.2: 0.44 0.03 0.06 0.01 0.04
3.4: 0.54 0.04 0.07 0.01 0.05
3.6: 0.54 0.04 0.06 0.01 0.05
3.8: 0.50 0.04 0.05 0.01 0.05
4.0: 0.51 0.04 0.05 0.01 0.05
4.2: 0.45 0.04 0.05 0.01 0.05
4.4: 0.40 0.03 0.04 0.01 0.04
4.6: 0.42 0.03 0.04 0.01 0.04
4.8: 0.43 0.03 0.04 0.01 0.05
5.0: 0.42 0.03 0.04 0.01 0.05
5.2: 0.50 0.04 0.04 0.01 0.05
5.4: 0.53 0.04 0.04 0.01 0.06
5.6: 0.48 0.04 0.04 0.01 0.06
5.8: 0.50 0.04 0.04 0.01 0.06

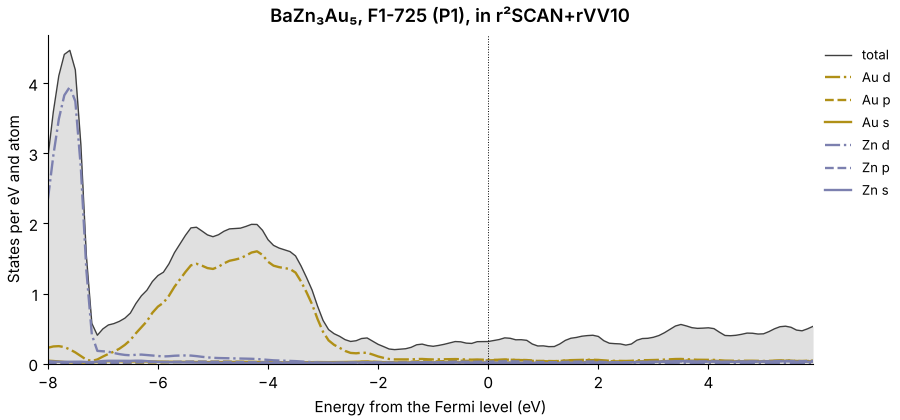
Density of states of F1-725, smeared by 0.1 eV. It is a metal. No bands along a path were calculated for this cell of 36 atoms.

F1-73, an ordering of polymorph F1, has 36 atoms in the cell that was calculated.
Its relaxation, from the learned potential's structure, with the volume in Å³/atom, the pressure in GPa, the largest force in eV/Å and the energy in meV/atom above the last step's:
19.844 +0.68 1.714 +40.31
19.450 +2.24 1.728 +41.09
19.866 +0.48 1.504 +30.82
19.882 +0.27 1.315 +23.63
19.795 +0.40 1.024 +14.63
19.703 +0.47 0.734 +8.94
19.631 +0.67 0.434 +4.18
19.579 +0.57 0.215 +2.01
19.575 +0.39 0.235 +1.95
19.606 +0.41 0.163 +0.89
19.740 -0.44 0.188 +1.54
19.690 -0.08 0.191 +0.69
19.677 -0.12 0.171 +1.00
19.663 +0.03 0.107 +0.44
19.679 0.00 0.131 +0.58
19.651 +0.06 0.092 +0.39
19.687 +0.05 0.111 +0.16
19.696 -0.03 0.062 +0.07
19.671 +0.03 0.027 0.00
Relaxed:
P1; a 9.693, b 9.707, c 9.744, α 108.0, β 112.3, γ 107.7
Ba 0.751 0.997 0.243
Ba 0.516 0.512 0.489
Ba 0.261 0.992 0.740
Ba 0.009 0.518 0.008
Zn 0.733 0.119 0.637
Zn 0.120 0.380 0.517
Zn 0.987 0.120 0.886
Zn 0.746 0.872 0.875
Zn 0.371 0.610 0.996
Zn 0.365 0.381 0.762
Zn 0.111 0.609 0.740
Zn 0.230 0.111 0.125
Zn 0.612 0.369 0.013
Zn 0.480 0.110 0.381
Zn 0.855 0.371 0.260
Zn 0.934 0.725 0.291
Au 0.512 0.871 0.630
Au 0.308 0.336 0.026
Au 0.234 0.175 0.446
Au 0.055 0.262 0.706
Au 0.979 0.813 0.825
Au 0.303 0.861 0.051
Au 0.569 0.271 0.705
Au 0.411 0.681 0.772
Au 0.165 0.614 0.437
Au 0.995 0.891 0.131
Au 0.249 0.880 0.379
Au 0.889 0.623 0.496
Au 0.631 0.621 0.233
Au 0.804 0.337 0.533
Au 0.734 0.163 0.942
Au 0.542 0.229 0.187
Au 0.476 0.802 0.316
Au 0.821 0.892 0.568
Au 0.064 0.262 0.203
Au 0.678 0.621 0.950
Ba has 18 to 20 neighbours at 3.22–3.84 Å (uncounted ones from 3.74); Zn has 9 to 11 neighbours at 2.57–3.84 Å (uncounted ones from 3.14); Au has 9 to 11 neighbours at 2.57–3.87 Å (uncounted ones from 2.97).

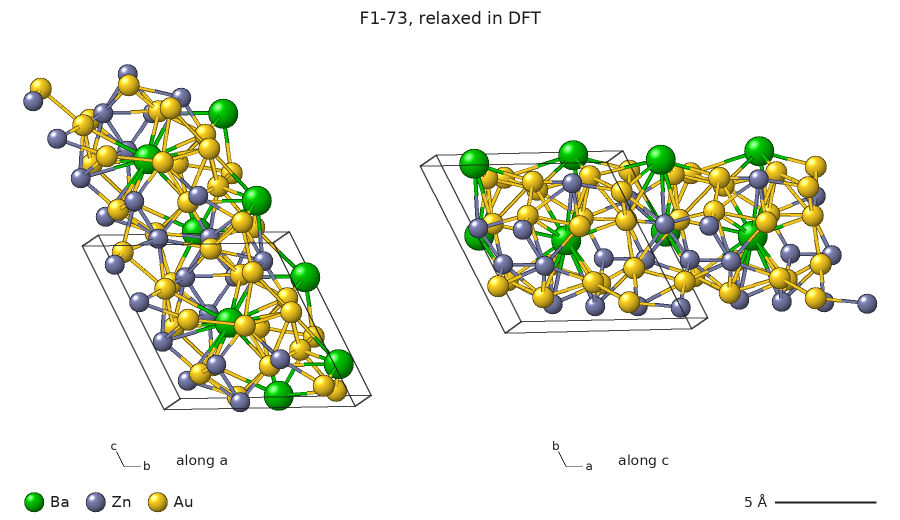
F1-73, relaxed in DFT, seen along a (left) and along c (right), with its conventional cell outlined.

Volume 19.67 Å³/atom. Energy +16.9 meV/atom above DFT's lowest, where the learned potential had +8.9 above its own lowest of these.
On the final k-mesh, 4×4×4, the largest force is 0.041 eV/Å.
It is a metal, with 0.329 states per eV and atom at the Fermi level, whose weight in the atoms' spheres is 30% Au d, 26% Au p, 17% Zn p, 9% Au s and 7% Zn s.
The relaxation and the bands in r²SCAN+rVV10 took 20387 s on 60 CPU cores (Intel(R) Xeon(R) Processor).
The density of states per eV and atom, smeared by 0.1 eV, against the energy in eV from the Fermi level. An orbital's share counts only what lies in the atoms' spheres. Energies with no states are left out. Columns: total, Zn d, Au p, Au d, Ba d.
-8.0: 3.05 2.43 0.01 0.23 0.00
-7.8: 4.26 3.62 0.02 0.26 0.00
-7.6: 4.57 4.05 0.02 0.20 0.00
-7.4: 2.65 2.37 0.01 0.08 0.00
-7.2: 0.63 0.44 0.01 0.04 0.00
-7.0: 0.45 0.15 0.01 0.10 0.00
-6.8: 0.53 0.13 0.01 0.16 0.00
-6.6: 0.65 0.13 0.01 0.25 0.00
-6.4: 0.76 0.12 0.01 0.37 0.00
-6.2: 0.88 0.11 0.01 0.50 0.00
-6.0: 1.18 0.11 0.01 0.75 0.00
-5.8: 1.67 0.13 0.02 1.13 0.00
-5.6: 1.77 0.12 0.02 1.25 0.00
-5.4: 1.80 0.11 0.02 1.31 0.00
-5.2: 1.78 0.09 0.03 1.32 0.00
-5.0: 1.92 0.09 0.03 1.43 0.00
-4.8: 1.96 0.08 0.03 1.48 0.00
-4.6: 1.99 0.07 0.03 1.53 0.00
-4.4: 1.91 0.06 0.02 1.51 0.00
-4.2: 1.83 0.06 0.02 1.48 0.00
-4.0: 1.74 0.05 0.02 1.43 0.00
-3.8: 1.80 0.05 0.02 1.50 0.00
-3.6: 1.61 0.04 0.02 1.36 0.00
-3.4: 1.26 0.03 0.02 1.06 0.00
-3.2: 1.05 0.02 0.02 0.86 0.00
-3.0: 0.75 0.01 0.02 0.57 0.00
-2.8: 0.46 0.01 0.02 0.30 0.00
-2.6: 0.38 0.01 0.02 0.22 0.00
-2.4: 0.30 0.01 0.02 0.14 0.00
-2.2: 0.39 0.01 0.03 0.17 0.00
-2.0: 0.29 0.01 0.02 0.12 0.00
-1.8: 0.21 0.00 0.02 0.07 0.00
-1.6: 0.21 0.01 0.02 0.06 0.00
-1.4: 0.24 0.01 0.03 0.06 0.00
-1.2: 0.30 0.01 0.04 0.07 0.00
-1.0: 0.26 0.01 0.03 0.06 0.00
-0.8: 0.24 0.01 0.03 0.05 0.00
-0.6: 0.31 0.01 0.04 0.06 0.00
-0.4: 0.32 0.01 0.04 0.06 0.00
-0.2: 0.28 0.01 0.04 0.05 0.00
0.0: 0.34 0.01 0.05 0.05 0.01
0.2: 0.35 0.01 0.05 0.06 0.01
0.4: 0.33 0.01 0.05 0.05 0.01
0.6: 0.37 0.01 0.06 0.05 0.01
0.8: 0.25 0.01 0.04 0.04 0.01
1.0: 0.25 0.01 0.04 0.03 0.01
1.2: 0.19 0.00 0.03 0.03 0.01
1.4: 0.24 0.01 0.03 0.03 0.01
1.6: 0.36 0.01 0.04 0.05 0.02
1.8: 0.38 0.01 0.04 0.05 0.02
2.0: 0.41 0.01 0.05 0.06 0.02
2.2: 0.35 0.01 0.04 0.05 0.02
2.4: 0.30 0.01 0.03 0.04 0.02
2.6: 0.26 0.01 0.02 0.04 0.02
2.8: 0.34 0.01 0.03 0.05 0.02
3.0: 0.37 0.01 0.03 0.05 0.03
3.2: 0.44 0.01 0.03 0.06 0.03
3.4: 0.46 0.01 0.03 0.06 0.04
3.6: 0.56 0.01 0.04 0.07 0.06
3.8: 0.57 0.01 0.04 0.06 0.07
4.0: 0.55 0.01 0.04 0.06 0.06
4.2: 0.50 0.01 0.04 0.05 0.05
4.4: 0.41 0.01 0.03 0.04 0.04
4.6: 0.40 0.01 0.03 0.04 0.04
4.8: 0.42 0.01 0.03 0.04 0.04
5.0: 0.42 0.01 0.03 0.04 0.04
5.2: 0.44 0.01 0.03 0.04 0.05
5.4: 0.54 0.01 0.04 0.04 0.06
5.6: 0.47 0.01 0.04 0.04 0.05
5.8: 0.49 0.01 0.04 0.04 0.05
6.0: 0.53 0.01 0.04 0.04 0.06

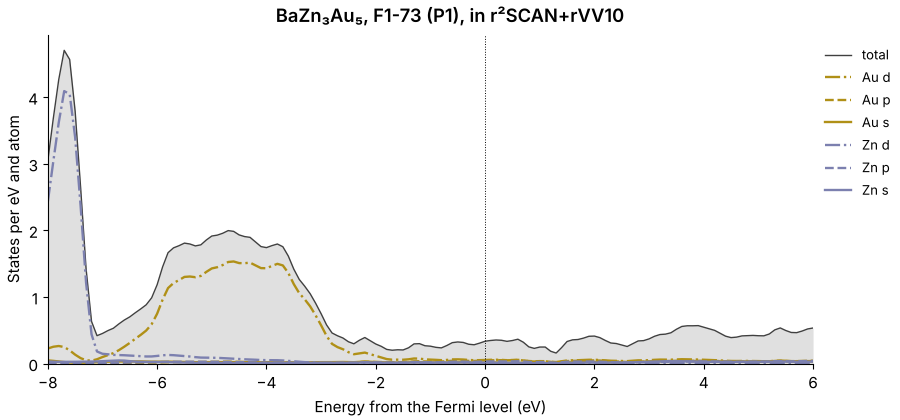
Density of states of F1-73, smeared by 0.1 eV. It is a metal. No bands along a path were calculated for this cell of 36 atoms.
